# The search for the structures of CsZnCuF4

The nominal charges in CsZnCuF4 are Cs +1, Zn +2, Cu +1 and F -1. A search relaxed 31399 starts, in cells of up to 56 atoms, and found 2687 distinct states, numbered from the lowest. These energies come from a learned interatomic potential, not from DFT, and are for static structures at zero pressure. They are in meV per atom above the lowest state. A structure is given by its space group, its conventional cell in Å and degrees, and one atom of each site, with its Wyckoff position and fractional coordinates. Wave vectors and meshes refer to the primitive cell that was calculated, which isn't always the one printed. An atom's neighbours are those within 1.2 times the distance of its nearest, with each distance scaled by the two atoms' covalent radii, and any within the sum of those radii.

## The course of the search

Of the states, 1 lies within 5 meV/atom of the lowest, 29 within 10, 158 within 25, 1046 within 50 and 2623 within 100. After the first search, 3 more lineages each began from starts of their own, and then all were merged. Before the merger the first search ended at +7.5 meV/atom, and the others at +7.4, +7.5 and 0.0. No start reached the lowest state directly: it came from changing or reordering another, so a lower state may well exist. Within 50 meV/atom of it, starts reached 1046 states, 716 of them only once and 95 twice. By the Chao1 estimate about 2666 more in that range were missed.

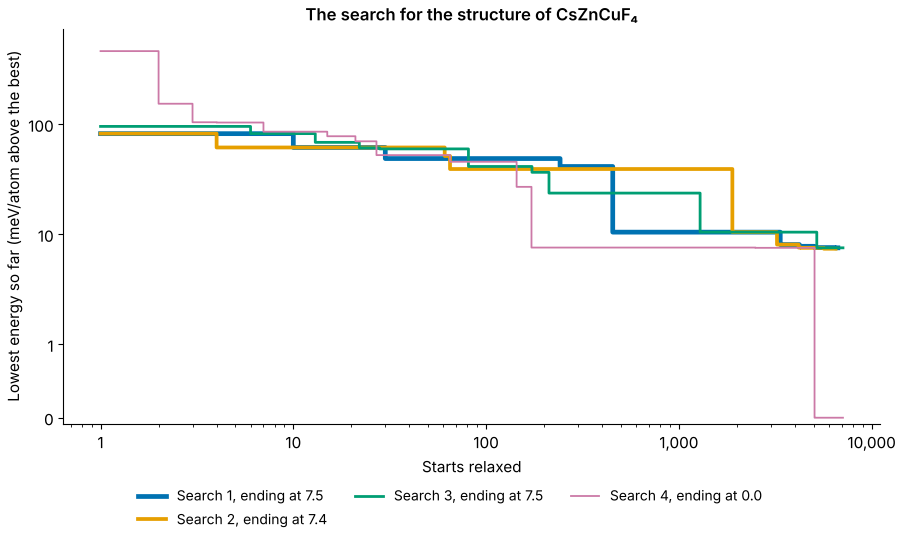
The lowest energy against the number of starts in 4 independent searches, which ended at 7.5, 7.4, 7.5 and 0.0 meV/atom above the lowest state. They were then merged, and 3,960 more starts, not shown, found nothing lower. The energy axis is linear up to 1 meV/atom and logarithmic above.

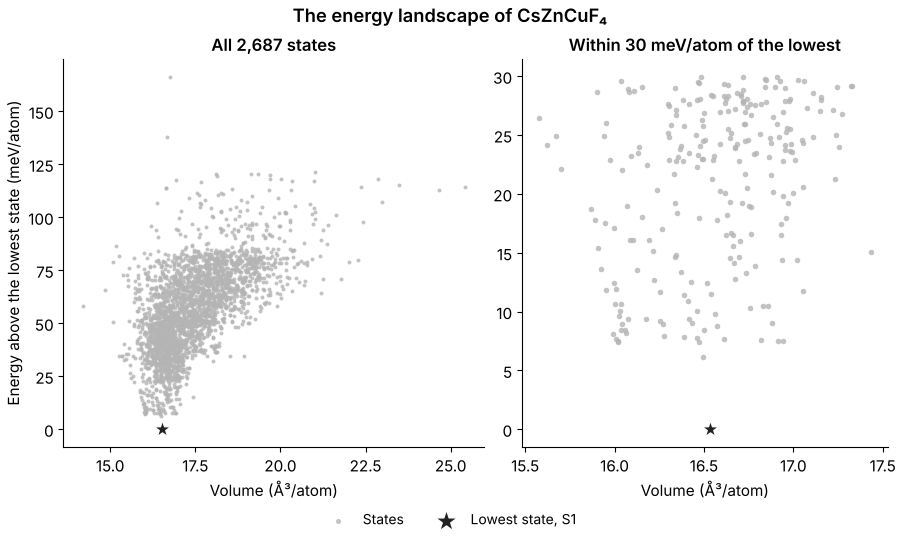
The energy and volume of the 2,687 states that the search relaxed fully, of which 245 lie within 30 meV/atom of the lowest. The lowest, S1, has space group P-1 and 16.53 Å³/atom. Only the lower starts were followed to the end, so high states are under-counted.

## The low-lying structures

S1, with 28 atoms in the cell that was calculated:
P-1; a 6.254, b 7.254, c 10.211, α 92.1, β 90.0, γ 90.2
Cs 2i 0.750 0.964 0.636
Cs 2i 0.249 0.530 0.118
Zn 1d 0.500 0.000 0.000
Zn 1a 0.000 0.000 0.000
Zn 2i 0.251 0.219 0.726
Cu 1h 0.500 0.500 0.500
Cu 1g 0.000 0.500 0.500
Cu 2i 0.750 0.279 0.277
F 2i 0.750 0.052 0.354
F 2i 0.525 0.711 0.412
F 2i 0.748 0.510 0.206
F 2i 0.983 0.844 0.158
F 2i 0.484 0.156 0.842
F 2i 0.749 0.859 0.915
F 2i 0.971 0.712 0.413
F 2i 0.249 0.839 0.932
Cs has 7 or 10 F at 2.83–3.31 Å; Zn has 6 F at 1.95–2.10 Å; Cu has 2 F at 1.81–1.85 Å.
Volume 16.53 Å³/atom. Energy 0.0 meV/atom.
By those neighbours, the Cs polyhedra share corners, edges and faces with one another and form a three-dimensional network; the Zn polyhedra share corners and edges with one another and form chains; no two Cu share an anion. All the bonds between cations and anions together form a three-dimensional network.

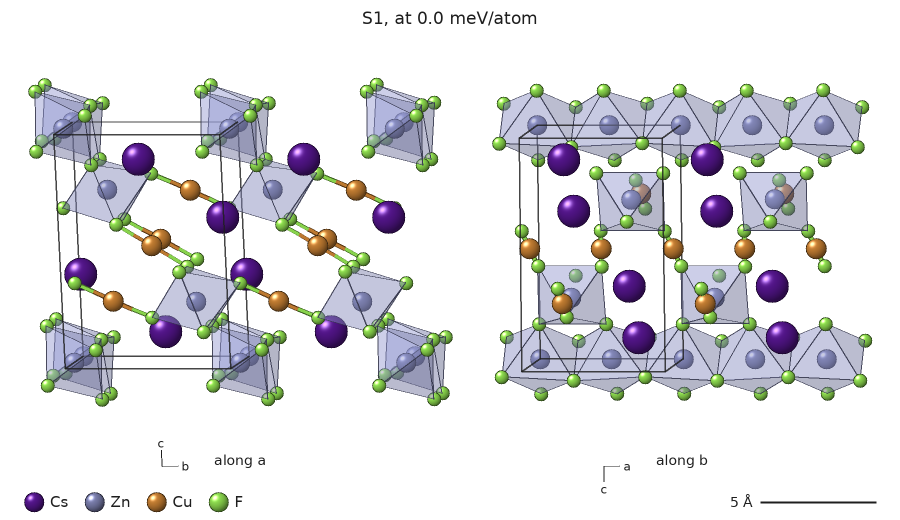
S1, at 0.0 meV/atom, seen along a (left) and along b (right), with its conventional cell outlined. Polyhedra are drawn round Zn, and the bonds of Cs are left out.

S2, with 56 atoms in the cell that was calculated:
P-1; a 6.242, b 7.234, c 20.499, α 88.7, β 88.4, γ 86.9
Cs 2i 0.290 0.025 0.070
Cs 2i 0.703 0.482 0.810
Cs 2i 0.240 0.039 0.568
Cs 2i 0.760 0.464 0.310
Zn 2i 0.471 0.011 0.750
Zn 2i 0.972 0.010 0.749
Zn 2i 0.807 0.764 0.113
Zn 2i 0.744 0.785 0.613
Cu 2i 0.226 0.518 0.002
Cu 2i 0.202 0.739 0.886
Cu 1g 0.000 0.500 0.500
Cu 1h 0.500 0.500 0.500
Cu 2i 0.259 0.717 0.388
F 2i 0.212 0.965 0.928
F 2i 0.375 0.323 0.961
F 2i 0.184 0.506 0.851
F 2i 0.975 0.162 0.828
F 2i 0.560 0.830 0.170
F 2i 0.272 0.130 0.208
F 2i 0.928 0.311 0.948
F 2i 0.769 0.151 0.216
F 2i 0.267 0.945 0.427
F 2i 0.464 0.287 0.458
F 2i 0.243 0.485 0.353
F 2i 0.030 0.145 0.330
F 2i 0.502 0.850 0.671
F 2i 0.216 0.150 0.708
F 2i 0.017 0.288 0.455
F 2i 0.711 0.171 0.716
Cs has 7 to 10 F at 2.81–3.37 Å; Zn has 6 F at 1.94–2.11 Å; Cu has 2 F at 1.81–1.86 Å.
Volume 16.50 Å³/atom. Energy +6.2 meV/atom.
By those neighbours, the Cs polyhedra share corners, edges and faces with one another and form a three-dimensional network; the Zn polyhedra share corners and edges with one another and form chains; no two Cu share an anion. All the bonds between cations and anions together form a three-dimensional network.

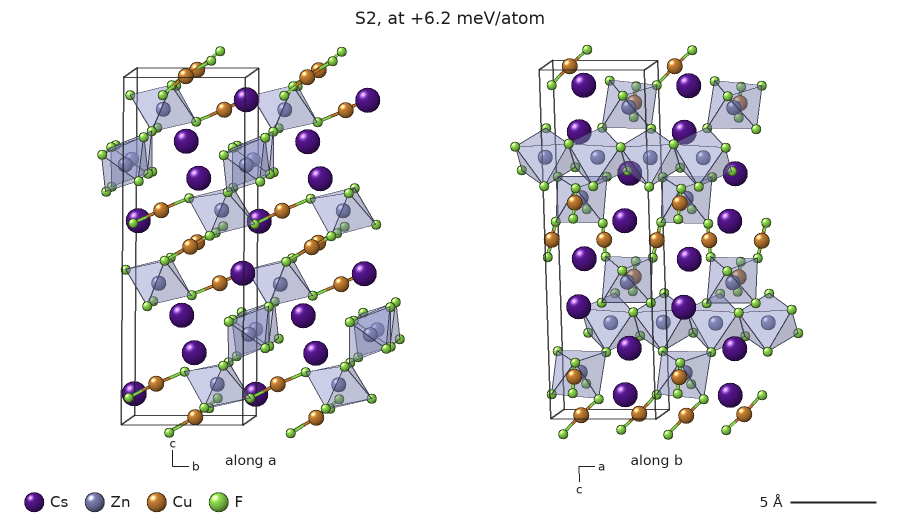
S2, at +6.2 meV/atom, seen along a (left) and along b (right), with its conventional cell outlined. Polyhedra are drawn round Zn, and the bonds of Cs are left out.

S3, with 28 atoms in the cell that was calculated:
C2/c; a 18.800, b 4.041, c 12.521, α 90.0, β 109.4, γ 90.0
Cs 8f 0.907 0.512 0.079
Zn 8f 0.923 0.002 0.337
Cu 8f 0.750 0.751 0.346
F 8f 0.576 0.002 0.163
F 8f 0.836 0.004 0.901
F 8f 0.836 0.005 0.186
F 4a 0.000 0.000 0.000
F 4e 0.000 0.004 0.250
Cs has 11 F at 2.95–3.15 Å; Zn has 6 F at 2.02–2.07 Å; Cu has 2 F at 1.82 Å.
Volume 16.02 Å³/atom. Energy +7.4 meV/atom.
By those neighbours, the Cs polyhedra share corners and faces with one another and form sheets; the Zn polyhedra share corners with one another and form sheets; no two Cu share an anion. All the bonds between cations and anions together form a three-dimensional network.

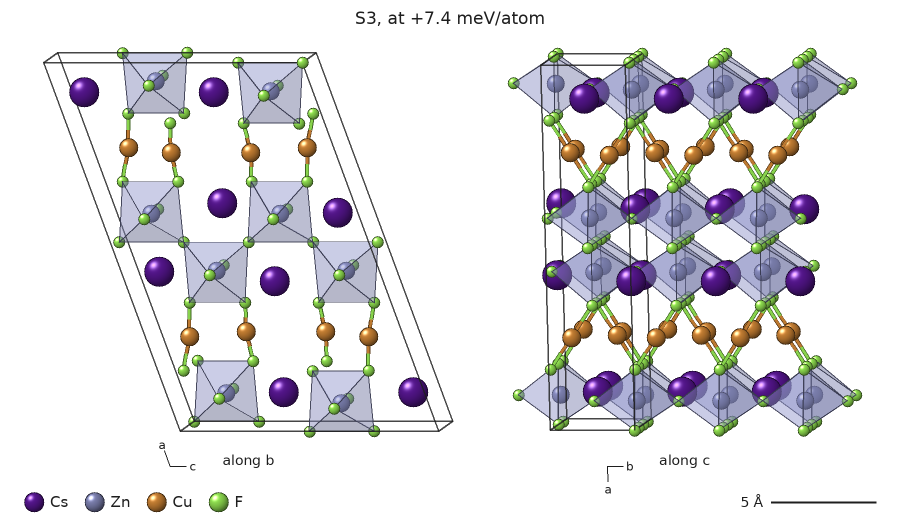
S3, at +7.4 meV/atom, seen along b (left) and along c (right), with its conventional cell outlined. Polyhedra are drawn round Zn, and the bonds of Cs are left out.

S4, with 56 atoms in the cell that was calculated:
P-1; a 4.049, b 12.502, c 19.341, α 108.8, β 95.2, γ 90.0
Cs 2i 0.803 0.576 0.653
Cs 2i 0.895 0.417 0.834
Cs 2i 0.828 0.076 0.652
Cs 2i 0.895 0.917 0.834
Zn 2i 0.322 0.334 0.668
Zn 2i 0.385 0.659 0.818
Zn 2i 0.323 0.834 0.669
Zn 2i 0.389 0.159 0.818
Cu 2i 0.501 0.143 0.000
Cu 2i 0.001 0.654 0.500
Cu 2i 0.499 0.643 0.000
Cu 2i 0.500 0.154 0.500
F 2i 0.290 0.184 0.583
F 2i 0.885 0.658 0.817
F 2i 0.353 0.497 0.743
F 2i 0.353 0.746 0.743
F 2i 0.422 0.589 0.901
F 2i 0.282 0.684 0.584
F 2i 0.422 0.812 0.901
F 2i 0.281 0.400 0.583
F 2i 0.177 0.665 0.331
F 2i 0.823 0.835 0.670
F 2i 0.889 0.158 0.817
F 2i 0.357 0.997 0.743
F 2i 0.357 0.246 0.743
F 2i 0.424 0.090 0.901
F 2i 0.424 0.312 0.901
F 2i 0.290 0.900 0.583
Cs has 11 F at 2.93–3.14 Å; Zn has 6 F at 2.02–2.07 Å; Cu has 2 F at 1.80–1.82 Å.
Volume 16.47 Å³/atom. Energy +7.4 meV/atom.
By those neighbours, the Cs polyhedra share corners and faces with one another and form sheets; the Zn polyhedra share corners with one another and form sheets; no two Cu share an anion. All the bonds between cations and anions together form a three-dimensional network.

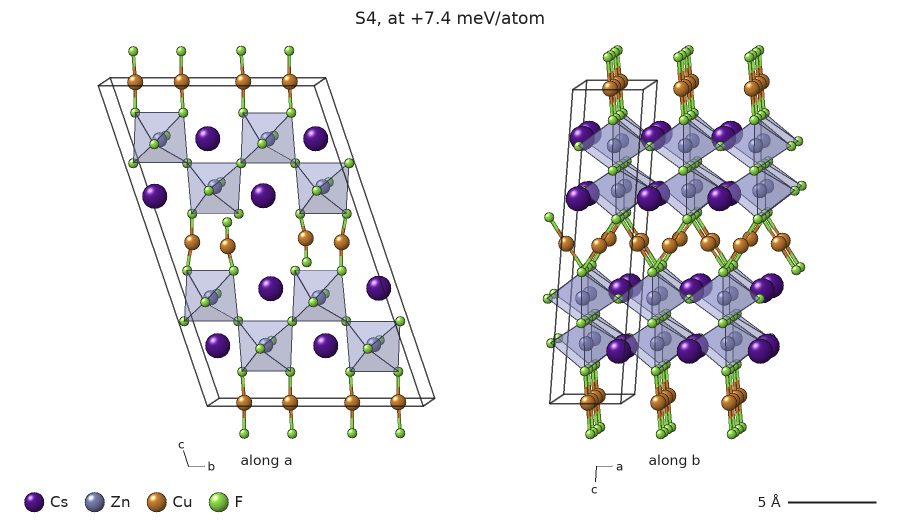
S4, at +7.4 meV/atom, seen along a (left) and along b (right), with its conventional cell outlined. Polyhedra are drawn round Zn, and the bonds of Cs are left out.

S5, with 14 atoms in the cell that was calculated:
C2/m; a 18.738, b 6.238, c 4.058, α 90.0, β 90.8, γ 90.0
Cs 4i 0.838 0.000 0.505
Zn 4i 0.678 0.000 0.995
Cu 4g 0.000 0.286 0.000
F 8j 0.596 0.777 0.990
F 4e 0.750 0.250 0.000
F 4i 0.679 0.000 0.495
Cs has 11 F at 2.93–3.13 Å; Zn has 6 F at 2.03–2.07 Å; Cu has 2 F at 1.80 Å.
Volume 16.94 Å³/atom. Energy +7.5 meV/atom.
By those neighbours, the Cs polyhedra share corners and faces with one another and form sheets; the Zn polyhedra share corners with one another and form sheets; no two Cu share an anion. All the bonds between cations and anions together form a three-dimensional network.

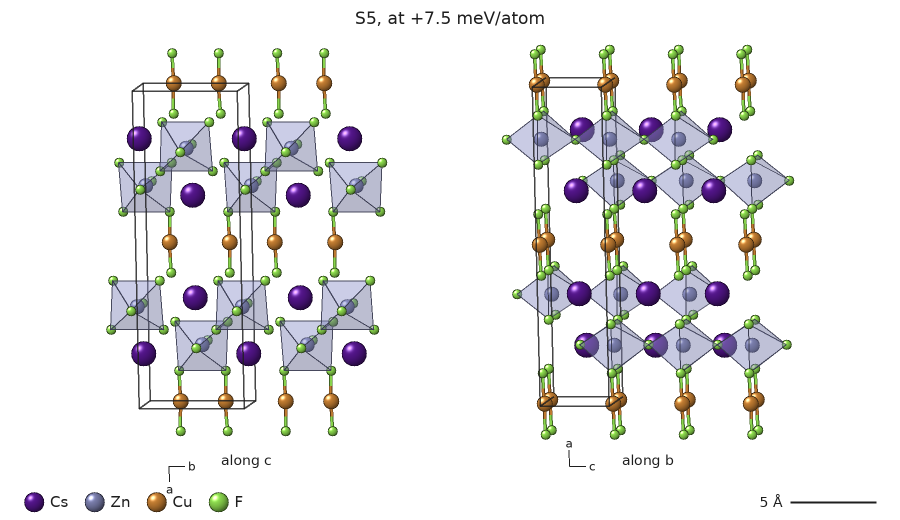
S5, at +7.5 meV/atom, seen along c (left) and along b (right), with its conventional cell outlined. Polyhedra are drawn round Zn, and the bonds of Cs are left out.

S6, with 14 atoms in the cell that was calculated:
C2/m; a 18.719, b 6.239, c 4.057, α 90.0, β 92.2, γ 90.0
Cs 4i 0.838 0.500 0.015
Zn 4i 0.822 0.000 0.513
Cu 4h 0.000 0.786 0.500
F 4i 0.678 0.500 0.987
F 8j 0.904 0.778 0.528
F 4f 0.750 0.750 0.500
Cs has 11 F at 2.93–3.14 Å; Zn has 6 F at 2.03–2.07 Å; Cu has 2 F at 1.81 Å.
Volume 16.91 Å³/atom. Energy +7.5 meV/atom.
By those neighbours, the Cs polyhedra share corners and faces with one another and form sheets; the Zn polyhedra share corners with one another and form sheets; no two Cu share an anion. All the bonds between cations and anions together form a three-dimensional network.

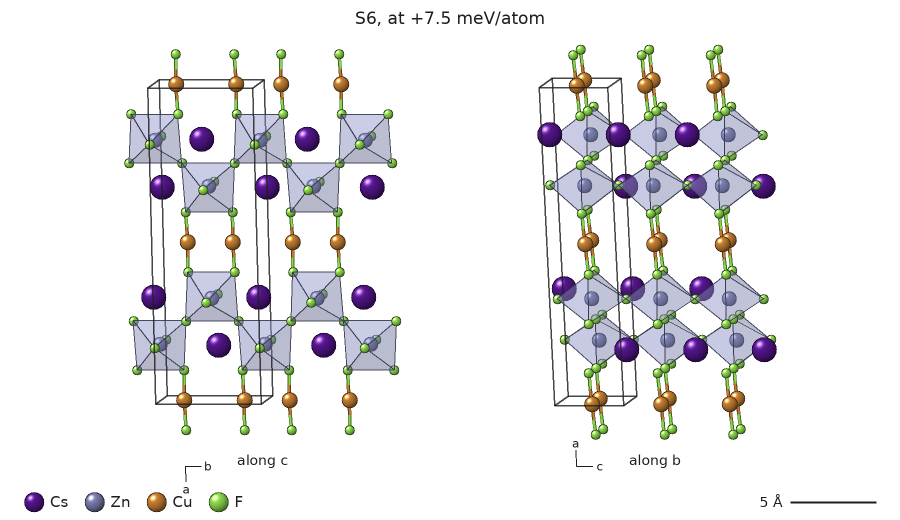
S6, at +7.5 meV/atom, seen along c (left) and along b (right), with its conventional cell outlined. Polyhedra are drawn round Zn, and the bonds of Cs are left out.

S7, with 42 atoms in the cell that was calculated:
I212121; a 4.041, b 17.727, c 18.785, α 90.0, β 90.0, γ 90.0
Cs 8d 0.765 0.407 0.166
Cs 4b 0.250 0.906 0.000
Zn 8d 0.257 0.423 0.333
Zn 4b 0.750 0.076 0.000
Cu 4c 0.000 0.750 0.769
Cu 4c 0.500 0.250 0.064
Cu 4c 0.000 0.750 0.104
F 4a 0.258 0.500 0.250
F 4b 0.250 0.075 0.000
F 8d 0.756 0.164 0.928
F 8d 0.753 0.835 0.904
F 8d 0.258 0.664 0.239
F 8d 0.757 0.424 0.333
F 8d 0.254 0.499 0.417
Cs has 11 F at 2.95–3.15 Å; Zn has 6 F at 2.02–2.08 Å; Cu has 2 F at 1.82 Å.
Volume 16.02 Å³/atom. Energy +7.5 meV/atom.
By those neighbours, the Cs polyhedra share corners and faces with one another and form sheets; the Zn polyhedra share corners with one another and form sheets; no two Cu share an anion. All the bonds between cations and anions together form a three-dimensional network.

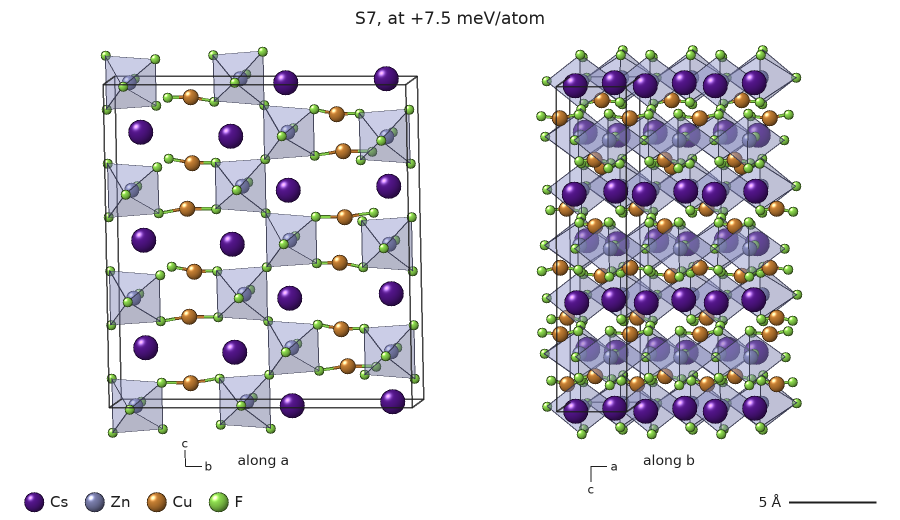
S7, at +7.5 meV/atom, seen along a (left) and along b (right), with its conventional cell outlined. Polyhedra are drawn round Zn, and the bonds of Cs are left out.

S8, with 14 atoms in the cell that was calculated:
C2/m; a 18.659, b 6.240, c 4.057, α 90.0, β 94.5, γ 90.0
Cs 4i 0.661 0.500 0.970
Zn 4i 0.677 0.000 0.473
Cu 4h 0.000 0.286 0.500
F 4i 0.678 0.000 0.973
F 4f 0.750 0.250 0.500
F 8j 0.905 0.278 0.558
Cs has 11 F at 2.93–3.14 Å; Zn has 6 F at 2.03–2.07 Å; Cu has 2 F at 1.81 Å.
Volume 16.82 Å³/atom. Energy +7.6 meV/atom.
By those neighbours, the Cs polyhedra share corners and faces with one another and form sheets; the Zn polyhedra share corners with one another and form sheets; no two Cu share an anion. All the bonds between cations and anions together form a three-dimensional network.

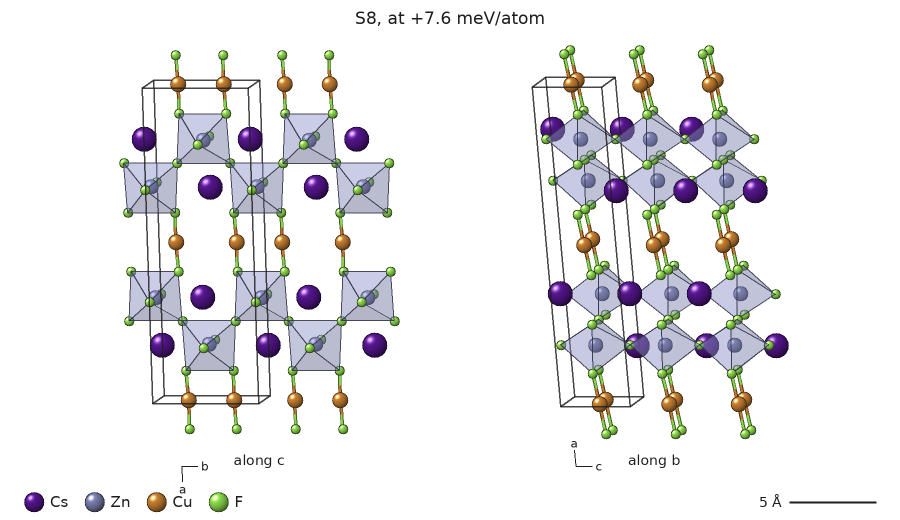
S8, at +7.6 meV/atom, seen along c (left) and along b (right), with its conventional cell outlined. Polyhedra are drawn round Zn, and the bonds of Cs are left out.

S9, with 56 atoms in the cell that was calculated:
C2; a 25.828, b 4.040, c 18.793, α 90.0, β 113.9, γ 90.0
Cs 4c 0.914 0.559 0.507
Cs 4c 0.336 0.529 0.743
Cs 4c 0.086 0.038 0.992
Cs 4c 0.836 0.544 0.242
Zn 4c 0.043 0.051 0.620
Zn 4c 0.957 0.537 0.880
Zn 4c 0.793 0.044 0.370
Zn 4c 0.293 0.039 0.870
Cu 4c 0.047 0.792 0.797
Cu 4c 0.952 0.294 0.702
Cu 4c 0.798 0.294 0.548
Cu 4c 0.798 0.290 0.048
F 4c 0.957 0.037 0.881
F 4c 0.825 0.050 0.489
F 4c 0.044 0.550 0.620
F 4c 0.924 0.536 0.761
F 4c 0.967 0.052 0.631
F 4c 0.375 0.037 0.875
F 4c 0.032 0.539 0.867
F 2b 0.000 0.052 0.500
F 4c 0.206 0.544 0.631
F 4c 0.075 0.046 0.740
F 4c 0.750 0.040 0.250
F 4c 0.718 0.039 0.382
F 4c 0.125 0.048 0.625
F 4c 0.325 0.039 0.990
F 2a 0.000 0.537 0.000
F 4c 0.706 0.539 0.130
F 4c 0.218 0.040 0.882
Cs has 11 F at 2.95–3.15 Å; Zn has 6 F at 2.02–2.08 Å; Cu has 2 F at 1.82–1.83 Å.
Volume 16.01 Å³/atom. Energy +7.7 meV/atom.
By those neighbours, the Cs polyhedra share corners and faces with one another and form sheets; the Zn polyhedra share corners with one another and form sheets; no two Cu share an anion. All the bonds between cations and anions together form a three-dimensional network.

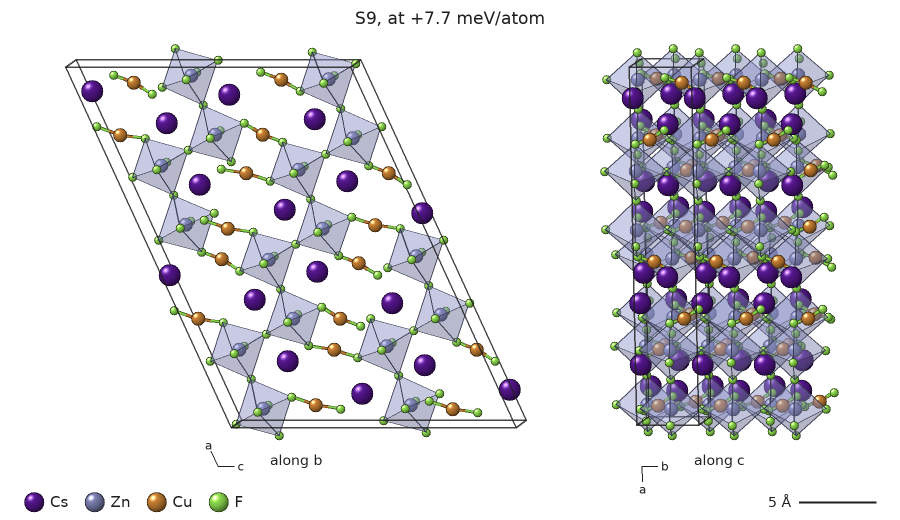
S9, at +7.7 meV/atom, seen along b (left) and along c (right), with its conventional cell outlined. Polyhedra are drawn round Zn, and the bonds of Cs are left out.

S10, with 42 atoms in the cell that was calculated:
P1; a 4.051, b 6.248, c 27.780, α 83.6, β 86.8, γ 90.0
Cs 0.257 0.813 0.890
Cs 0.303 0.372 0.770
Cs 0.879 0.472 0.569
Cs 0.926 0.031 0.450
Cs 0.104 0.141 0.230
Cs 0.151 0.700 0.110
Zn 0.761 0.318 0.879
Zn 0.799 0.867 0.781
Zn 0.383 0.978 0.559
Zn 0.420 0.526 0.460
Zn 0.609 0.647 0.219
Zn 0.646 0.195 0.121
Cu 0.704 0.043 0.000
Cu 0.704 0.471 0.000
Cu 0.091 0.732 0.670
Cu 0.592 0.113 0.670
Cu 0.515 0.372 0.340
Cu 0.515 0.800 0.340
F 0.299 0.867 0.782
F 0.740 0.069 0.935
F 0.261 0.319 0.879
F 0.821 0.110 0.725
F 0.740 0.513 0.935
F 0.780 0.093 0.830
F 0.820 0.679 0.725
F 0.780 0.592 0.830
F 0.920 0.526 0.461
F 0.362 0.735 0.615
F 0.883 0.978 0.558
F 0.441 0.775 0.405
F 0.362 0.165 0.615
F 0.402 0.751 0.509
F 0.441 0.331 0.405
F 0.402 0.252 0.509
F 0.146 0.195 0.122
F 0.589 0.397 0.275
F 0.109 0.647 0.219
F 0.667 0.445 0.066
F 0.589 0.841 0.275
F 0.628 0.421 0.170
F 0.667 0.000 0.066
F 0.628 0.921 0.170
Cs has 11 F at 2.93–3.14 Å; Zn has 6 F at 2.03–2.07 Å; Cu has 2 F at 1.80–1.83 Å.
Volume 16.61 Å³/atom. Energy +7.7 meV/atom.
By those neighbours, the Cs polyhedra share corners and faces with one another and form sheets; the Zn polyhedra share corners with one another and form sheets; no two Cu share an anion. All the bonds between cations and anions together form a three-dimensional network.

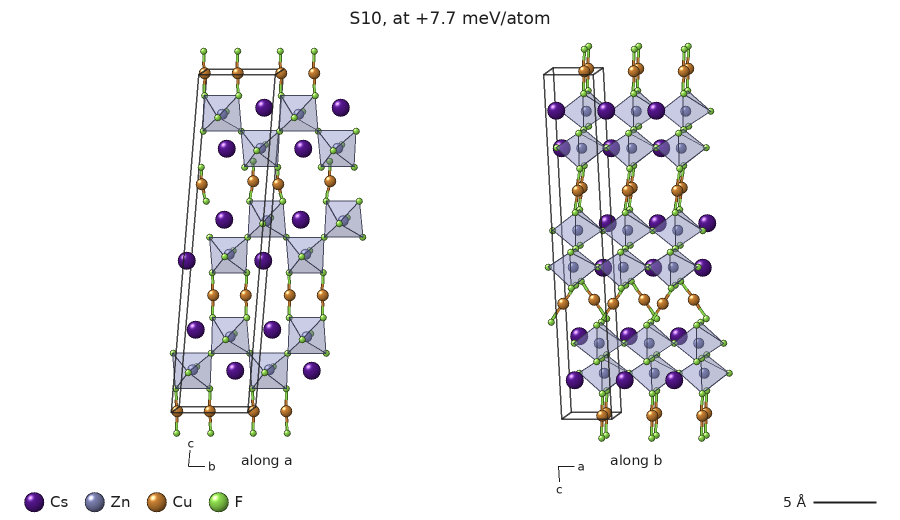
S10, at +7.7 meV/atom, seen along a (left) and along b (right), with its conventional cell outlined. Polyhedra are drawn round Zn, and the bonds of Cs are left out.

S11, with 28 atoms in the cell that was calculated:
P1; a 4.047, b 6.253, c 18.307, α 89.9, β 84.2, γ 90.0
Cs 0.380 0.520 0.667
Cs 0.296 0.019 0.848
Cs 0.656 0.024 0.153
Cs 0.572 0.523 0.334
Zn 0.872 0.020 0.683
Zn 0.803 0.519 0.832
Zn 0.148 0.524 0.169
Zn 0.080 0.023 0.318
Cu 0.476 0.712 0.001
Cu 0.976 0.331 0.000
Cu 0.976 0.235 0.501
Cu 0.976 0.808 0.501
F 0.371 0.020 0.684
F 0.304 0.519 0.831
F 0.838 0.770 0.758
F 0.837 0.269 0.758
F 0.765 0.734 0.918
F 0.910 0.242 0.599
F 0.764 0.304 0.918
F 0.909 0.798 0.599
F 0.648 0.524 0.170
F 0.580 0.023 0.317
F 0.114 0.273 0.243
F 0.114 0.774 0.243
F 0.042 0.245 0.402
F 0.187 0.739 0.083
F 0.042 0.801 0.402
F 0.188 0.309 0.083
Cs has 11 F at 2.93–3.14 Å; Zn has 6 F at 2.02–2.07 Å; Cu has 2 F at 1.80–1.83 Å.
Volume 16.46 Å³/atom. Energy +7.8 meV/atom.
By those neighbours, the Cs polyhedra share corners and faces with one another and form sheets; the Zn polyhedra share corners with one another and form sheets; no two Cu share an anion. All the bonds between cations and anions together form a three-dimensional network.

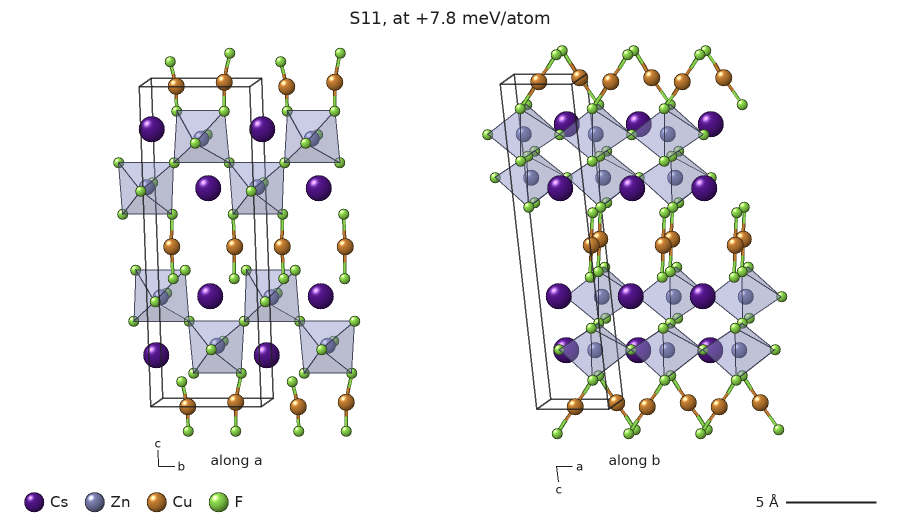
S11, at +7.8 meV/atom, seen along a (left) and along b (right), with its conventional cell outlined. Polyhedra are drawn round Zn, and the bonds of Cs are left out.

S12, with 28 atoms in the cell that was calculated:
P1; a 4.047, b 6.253, c 18.177, α 90.0, β 86.1, γ 90.0
Cs 0.784 0.988 0.856
Cs 0.841 0.489 0.674
Cs 0.194 0.994 0.162
Cs 0.136 0.494 0.343
Zn 0.334 0.988 0.690
Zn 0.688 0.494 0.177
Zn 0.644 0.994 0.328
Zn 0.289 0.488 0.840
Cu 0.488 0.205 0.509
Cu 0.989 0.682 0.009
Cu 0.489 0.778 0.509
Cu 0.490 0.301 0.008
F 0.619 0.216 0.412
F 0.188 0.494 0.178
F 0.833 0.989 0.691
F 0.789 0.488 0.839
F 0.620 0.772 0.412
F 0.144 0.994 0.327
F 0.264 0.273 0.925
F 0.264 0.704 0.925
F 0.358 0.767 0.606
F 0.358 0.211 0.606
F 0.715 0.279 0.092
F 0.715 0.710 0.092
F 0.666 0.745 0.252
F 0.666 0.244 0.252
F 0.312 0.739 0.765
F 0.311 0.238 0.765
Cs has 11 F at 2.93–3.14 Å; Zn has 6 F at 2.02–2.08 Å; Cu has 2 F at 1.81–1.83 Å.
Volume 16.39 Å³/atom. Energy +7.8 meV/atom.
By those neighbours, the Cs polyhedra share corners and faces with one another and form sheets; the Zn polyhedra share corners with one another and form sheets; no two Cu share an anion. All the bonds between cations and anions together form a three-dimensional network.

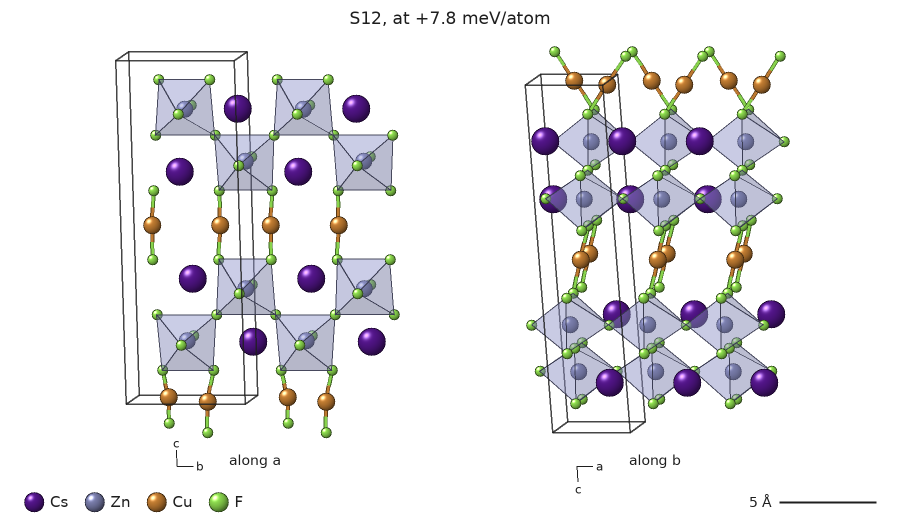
S12, at +7.8 meV/atom, seen along a (left) and along b (right), with its conventional cell outlined. Polyhedra are drawn round Zn, and the bonds of Cs are left out.

S13, with 42 atoms in the cell that was calculated:
P1; a 4.043, b 6.258, c 27.206, α 83.4, β 88.8, γ 90.0
Cs 0.662 0.310 0.888
Cs 0.678 0.871 0.766
Cs 0.208 0.964 0.561
Cs 0.227 0.524 0.439
Cs 0.758 0.625 0.234
Cs 0.774 0.186 0.112
Zn 0.161 0.816 0.878
Zn 0.177 0.366 0.777
Zn 0.710 0.469 0.550
Zn 0.725 0.019 0.450
Zn 0.259 0.130 0.223
Zn 0.274 0.681 0.122
Cu 0.218 0.962 0.000
Cu 0.218 0.535 0.000
Cu 0.942 0.608 0.664
Cu 0.442 0.227 0.663
Cu 0.492 0.265 0.336
Cu 0.992 0.884 0.336
F 0.676 0.366 0.778
F 0.152 0.009 0.934
F 0.662 0.816 0.877
F 0.183 0.180 0.719
F 0.152 0.565 0.934
F 0.169 0.090 0.827
F 0.184 0.610 0.720
F 0.169 0.591 0.827
F 0.225 0.019 0.450
F 0.700 0.655 0.608
F 0.210 0.469 0.550
F 0.733 0.833 0.392
F 0.701 0.225 0.608
F 0.717 0.744 0.500
F 0.734 0.263 0.392
F 0.718 0.244 0.500
F 0.774 0.680 0.123
F 0.250 0.317 0.280
F 0.759 0.131 0.222
F 0.284 0.487 0.066
F 0.251 0.887 0.280
F 0.266 0.406 0.173
F 0.284 0.931 0.066
F 0.267 0.905 0.173
Cs has 11 F at 2.93–3.15 Å; Zn has 6 F at 2.02–2.08 Å; Cu has 2 F at 1.81–1.83 Å.
Volume 16.28 Å³/atom. Energy +7.9 meV/atom.
By those neighbours, the Cs polyhedra share corners and faces with one another and form sheets; the Zn polyhedra share corners with one another and form sheets; no two Cu share an anion. All the bonds between cations and anions together form a three-dimensional network.

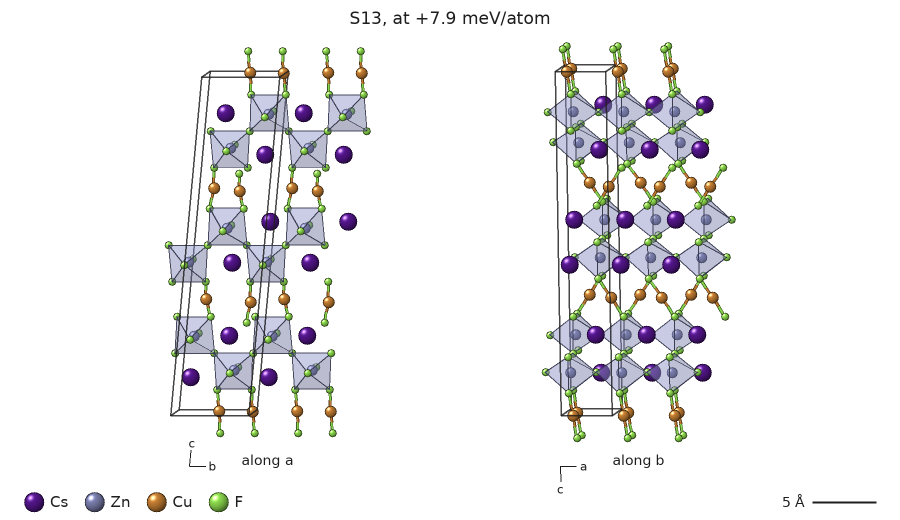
S13, at +7.9 meV/atom, seen along a (left) and along b (right), with its conventional cell outlined. Polyhedra are drawn round Zn, and the bonds of Cs are left out.

S14, with 14 atoms in the cell that was calculated:
I212121; a 4.038, b 6.264, c 17.703, α 90.0, β 90.0, γ 90.0
Cs 4c 0.000 0.750 0.657
Zn 4c 0.500 0.250 0.673
Cu 4b 0.750 0.560 0.000
F 4a 0.501 0.000 0.750
F 8d 0.500 0.535 0.915
F 4c 0.000 0.250 0.674
Cs has 11 F at 2.98–3.15 Å; Zn has 6 F at 2.02–2.08 Å; Cu has 2 F at 1.82 Å.
Volume 15.99 Å³/atom. Energy +8.1 meV/atom.
By those neighbours, the Cs polyhedra share corners and faces with one another and form sheets; the Zn polyhedra share corners with one another and form sheets; no two Cu share an anion. All the bonds between cations and anions together form a three-dimensional network.

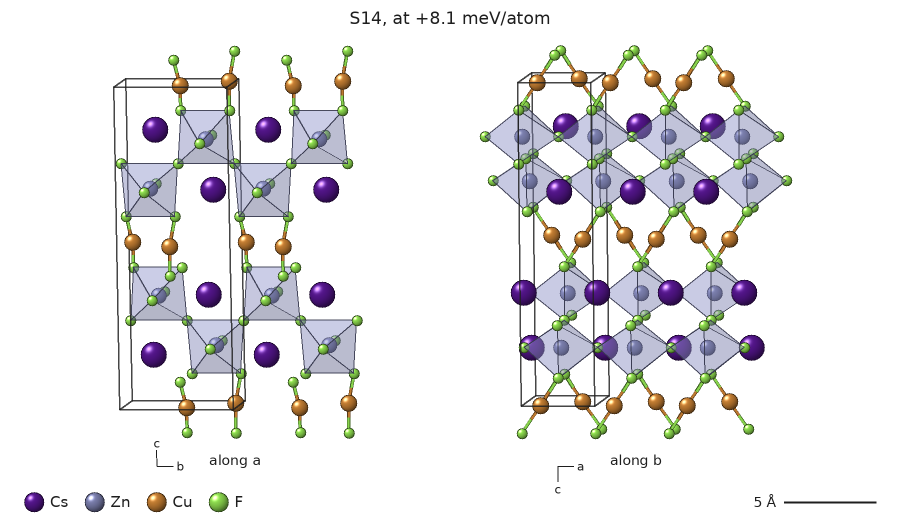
S14, at +8.1 meV/atom, seen along a (left) and along b (right), with its conventional cell outlined. Polyhedra are drawn round Zn, and the bonds of Cs are left out.

S15, with 56 atoms in the cell that was calculated:
P1; a 4.041, b 13.076, c 18.102, α 105.8, β 96.1, γ 98.5
Cs 0.334 0.825 0.997
Cs 0.475 0.427 0.758
Cs 0.291 0.572 0.244
Cs 0.465 0.677 0.507
Cs 0.299 0.320 0.494
Cs 0.492 0.930 0.260
Cs 0.329 0.074 0.746
Cs 0.513 0.181 0.010
Zn 0.841 0.968 0.883
Zn 0.962 0.533 0.621
Zn 0.828 0.719 0.132
Zn 0.982 0.285 0.872
Zn 0.811 0.466 0.381
Zn 0.987 0.036 0.123
Zn 0.823 0.216 0.631
Zn 0.964 0.784 0.372
Cu 0.898 0.803 0.700
Cu 0.903 0.698 0.805
Cu 0.905 0.551 0.953
Cu 0.404 0.454 0.050
Cu 0.401 0.299 0.204
Cu 0.897 0.203 0.299
Cu 0.394 0.047 0.455
Cu 0.896 0.951 0.551
F 0.460 0.531 0.620
F 0.753 0.665 0.013
F 0.916 0.003 0.003
F 0.044 0.585 0.741
F 0.762 0.806 0.874
F 0.891 0.374 0.626
F 0.040 0.695 0.630
F 0.343 0.970 0.884
F 0.481 0.284 0.872
F 0.758 0.916 0.763
F 0.895 0.751 0.252
F 0.074 0.342 0.992
F 0.734 0.555 0.119
F 0.914 0.127 0.878
F 0.057 0.447 0.883
F 0.329 0.720 0.133
F 0.486 0.035 0.122
F 0.731 0.158 0.512
F 0.312 0.467 0.382
F 0.066 0.091 0.242
F 0.728 0.303 0.369
F 0.909 0.877 0.128
F 0.072 0.198 0.134
F 0.885 0.499 0.501
F 0.464 0.783 0.371
F 0.728 0.412 0.262
F 0.902 0.251 0.752
F 0.044 0.836 0.491
F 0.747 0.054 0.622
F 0.886 0.625 0.376
F 0.057 0.948 0.386
F 0.324 0.217 0.632
Cs has 11 F at 2.93–3.15 Å; Zn has 6 F at 2.02–2.08 Å; Cu has 2 F at 1.82–1.83 Å.
Volume 16.07 Å³/atom. Energy +8.2 meV/atom.
By those neighbours, the Cs polyhedra share corners and faces with one another and form sheets; the Zn polyhedra share corners with one another and form sheets; no two Cu share an anion. All the bonds between cations and anions together form a three-dimensional network.

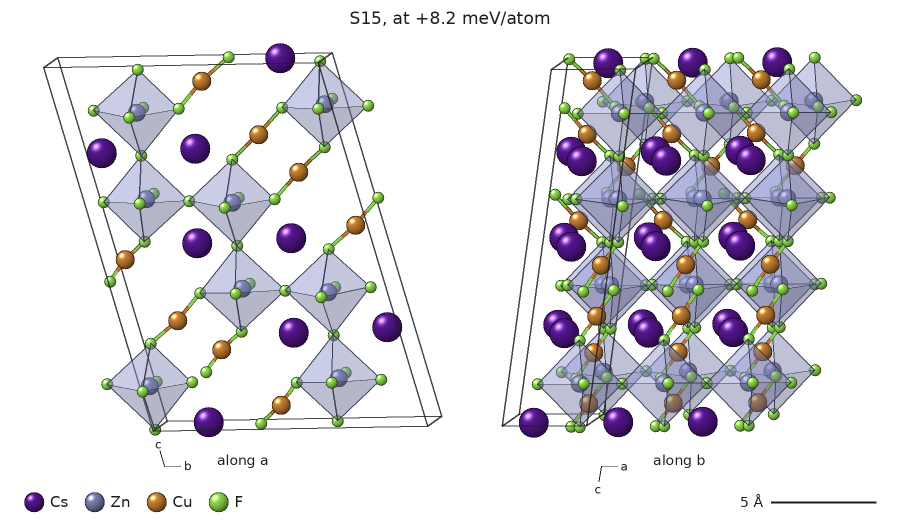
S15, at +8.2 meV/atom, seen along a (left) and along b (right), with its conventional cell outlined. Polyhedra are drawn round Zn, and the bonds of Cs are left out.

S16, with 56 atoms in the cell that was calculated:
P1; a 4.039, b 13.074, c 18.102, α 105.8, β 96.2, γ 98.6
Cs 0.416 0.694 0.123
Cs 0.571 0.298 0.886
Cs 0.408 0.442 0.373
Cs 0.602 0.549 0.637
Cs 0.417 0.192 0.623
Cs 0.576 0.798 0.387
Cs 0.389 0.942 0.873
Cs 0.582 0.048 0.137
Zn 0.918 0.837 0.010
Zn 0.073 0.404 0.750
Zn 0.919 0.586 0.259
Zn 0.065 0.155 0.000
Zn 0.927 0.337 0.510
Zn 0.071 0.905 0.250
Zn 0.916 0.087 0.760
Zn 0.073 0.654 0.500
Cu 0.495 0.669 0.832
Cu 0.994 0.572 0.929
Cu 0.993 0.423 0.077
Cu 0.994 0.319 0.182
Cu 0.497 0.168 0.333
Cu 0.997 0.072 0.428
Cu 0.996 0.919 0.581
Cu 0.495 0.822 0.678
F 0.572 0.403 0.749
F 0.841 0.535 0.140
F 0.418 0.839 0.010
F 0.151 0.458 0.869
F 0.838 0.675 0.999
F 0.995 0.245 0.755
F 0.164 0.567 0.762
F 0.995 0.872 0.130
F 0.563 0.153 0.999
F 0.826 0.781 0.890
F 0.996 0.620 0.380
F 0.150 0.207 0.120
F 0.837 0.424 0.250
F 0.990 0.996 0.005
F 0.145 0.317 0.009
F 0.421 0.588 0.260
F 0.570 0.904 0.249
F 0.837 0.032 0.640
F 0.428 0.339 0.510
F 0.153 0.958 0.369
F 0.843 0.175 0.499
F 0.996 0.746 0.255
F 0.159 0.068 0.264
F 0.002 0.371 0.630
F 0.572 0.652 0.499
F 0.836 0.280 0.390
F 0.988 0.120 0.880
F 0.164 0.710 0.619
F 0.825 0.923 0.747
F 0.001 0.495 0.505
F 0.154 0.816 0.511
F 0.417 0.088 0.760
Cs has 11 F at 2.94–3.16 Å; Zn has 6 F at 2.01–2.08 Å; Cu has 2 F at 1.82–1.83 Å.
Volume 16.04 Å³/atom. Energy +8.4 meV/atom.
By those neighbours, the Cs polyhedra share corners and faces with one another and form sheets; the Zn polyhedra share corners with one another and form sheets; no two Cu share an anion. All the bonds between cations and anions together form a three-dimensional network.

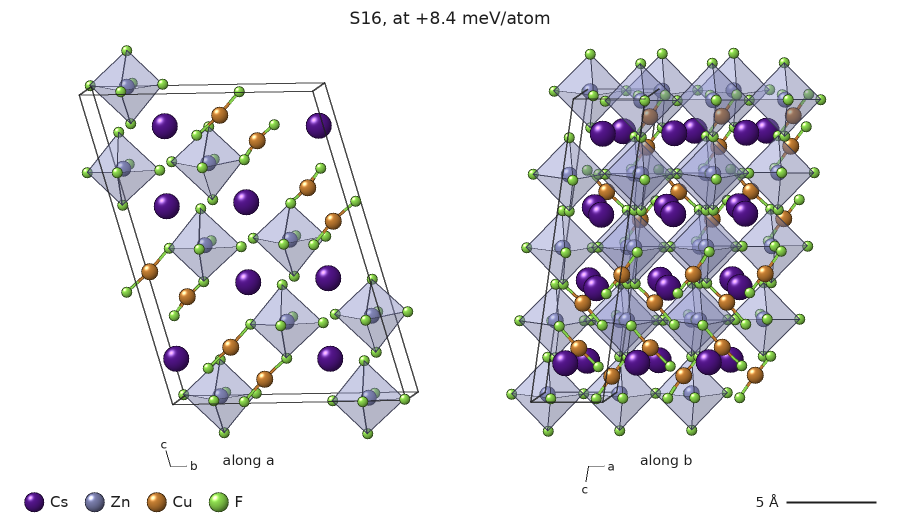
S16, at +8.4 meV/atom, seen along a (left) and along b (right), with its conventional cell outlined. Polyhedra are drawn round Zn, and the bonds of Cs are left out.

S17, with 42 atoms in the cell that was calculated:
P-1; a 4.041, b 9.617, c 18.098, α 78.9, β 83.9, γ 78.4
Cs 2i 0.427 0.402 0.780
Cs 2i 0.579 0.930 0.886
Cs 2i 0.395 0.739 0.448
Zn 2i 0.080 0.121 0.724
Zn 2i 0.927 0.212 0.942
Zn 2i 0.071 0.456 0.391
Cu 2i 0.998 0.431 0.070
Cu 2i 0.497 0.104 0.397
Cu 2i 0.996 0.233 0.268
F 2i 0.158 0.905 0.768
F 2i 0.848 0.281 0.044
F 2i 0.170 0.045 0.623
F 2i 0.851 0.428 0.897
F 1a 0.000 0.000 0.000
F 2i 0.004 0.166 0.833
F 2i 0.579 0.123 0.724
F 2i 0.430 0.210 0.942
F 2i 0.993 0.668 0.334
F 2i 0.570 0.458 0.392
F 2i 0.850 0.615 0.710
F 2i 0.835 0.762 0.567
F 1g 0.000 0.500 0.500
Cs has 11 F at 2.94–3.15 Å; Zn has 6 F at 2.02–2.09 Å; Cu has 2 F at 1.82–1.83 Å.
Volume 16.06 Å³/atom. Energy +8.4 meV/atom.

S18, with 56 atoms in the cell that was calculated:
P1; a 4.048, b 12.506, c 19.392, α 108.8, β 95.7, γ 90.0
Cs 0.680 0.421 0.348
Cs 0.584 0.081 0.169
Cs 0.368 0.915 0.837
Cs 0.271 0.575 0.657
Cs 0.669 0.923 0.349
Cs 0.584 0.581 0.169
Cs 0.368 0.415 0.837
Cs 0.283 0.076 0.656
Zn 0.163 0.164 0.334
Zn 0.094 0.339 0.184
Zn 0.858 0.658 0.821
Zn 0.790 0.833 0.671
Zn 0.162 0.664 0.334
Zn 0.092 0.840 0.185
Zn 0.860 0.157 0.820
Zn 0.789 0.333 0.671
Cu 0.976 0.642 0.003
Cu 0.976 0.355 0.002
Cu 0.476 0.643 0.503
Cu 0.476 0.347 0.503
Cu 0.977 0.141 0.003
Cu 0.976 0.856 0.003
Cu 0.976 0.155 0.503
Cu 0.476 0.852 0.503
F 0.197 0.102 0.421
F 0.594 0.339 0.185
F 0.129 0.251 0.259
F 0.129 0.501 0.259
F 0.054 0.186 0.101
F 0.205 0.595 0.417
F 0.053 0.409 0.101
F 0.204 0.315 0.418
F 0.358 0.657 0.820
F 0.289 0.834 0.672
F 0.823 0.746 0.747
F 0.823 0.495 0.747
F 0.746 0.680 0.588
F 0.898 0.588 0.904
F 0.748 0.401 0.588
F 0.899 0.811 0.904
F 0.662 0.663 0.333
F 0.592 0.840 0.186
F 0.127 0.752 0.259
F 0.128 0.002 0.260
F 0.053 0.687 0.101
F 0.662 0.163 0.333
F 0.053 0.909 0.102
F 0.201 0.816 0.418
F 0.360 0.157 0.819
F 0.290 0.333 0.672
F 0.825 0.245 0.745
F 0.825 0.996 0.746
F 0.755 0.184 0.584
F 0.900 0.088 0.904
F 0.751 0.901 0.587
F 0.899 0.310 0.904
Cs has 11 F at 2.93–3.15 Å; Zn has 6 F at 2.02–2.08 Å; Cu has 2 F at 1.80–1.83 Å.
Volume 16.50 Å³/atom. Energy +8.5 meV/atom.

S19, with 42 atoms in the cell that was calculated:
P1; a 4.056, b 6.228, c 27.614, α 90.0, β 86.3, γ 90.0
Cs 0.978 0.249 0.385
Cs 0.924 0.756 0.606
Cs 0.619 0.755 0.064
Cs 0.030 0.749 0.266
Cs 0.870 0.256 0.725
Cs 0.673 0.255 0.945
Zn 0.482 0.749 0.375
Zn 0.420 0.256 0.616
Zn 0.124 0.255 0.054
Zn 0.525 0.249 0.276
Zn 0.377 0.756 0.715
Zn 0.167 0.755 0.955
Cu 0.451 0.502 0.496
Cu 0.451 0.003 0.496
Cu 0.325 0.443 0.165
Cu 0.825 0.061 0.165
Cu 0.272 0.970 0.835
Cu 0.271 0.541 0.835
F 0.982 0.749 0.375
F 0.920 0.256 0.617
F 0.398 0.006 0.665
F 0.398 0.506 0.665
F 0.445 0.033 0.560
F 0.457 0.525 0.430
F 0.445 0.480 0.561
F 0.457 0.973 0.431
F 0.624 0.255 0.054
F 0.025 0.249 0.277
F 0.503 0.998 0.326
F 0.504 0.499 0.326
F 0.550 0.033 0.220
F 0.099 0.470 0.110
F 0.551 0.465 0.220
F 0.100 0.039 0.111
F 0.877 0.756 0.714
F 0.667 0.755 0.956
F 0.145 0.505 0.005
F 0.146 0.005 0.005
F 0.190 0.533 0.900
F 0.353 0.533 0.770
F 0.191 0.978 0.900
F 0.354 0.978 0.770
Cs has 11 F at 2.93–3.13 Å; Zn has 6 F at 2.03–2.07 Å; Cu has 2 F at 1.80–1.83 Å.
Volume 16.57 Å³/atom. Energy +8.8 meV/atom.

S20, with 42 atoms in the cell that was calculated:
C2; a 18.162, b 18.794, c 4.038, α 90.0, β 102.2, γ 90.0
Cs 4c 0.658 0.079 0.910
Cs 4c 0.841 0.913 0.073
Cs 4c 0.657 0.745 0.907
Zn 4c 0.672 0.912 0.420
Zn 4c 0.327 0.246 0.572
Zn 4c 0.173 0.079 0.428
Cu 2a 0.500 0.976 0.000
Cu 2b 0.500 0.177 0.500
Cu 2a 0.500 0.642 0.000
Cu 2b 0.500 0.848 0.500
Cu 2b 0.500 0.316 0.500
Cu 2b 0.500 0.513 0.500
F 4c 0.749 0.996 0.495
F 4c 0.326 0.246 0.070
F 4c 0.412 0.320 0.649
F 4c 0.586 0.840 0.336
F 4c 0.913 0.006 0.651
F 4c 0.584 0.984 0.336
F 4c 0.673 0.912 0.921
F 4c 0.749 0.829 0.494
F 4c 0.250 0.162 0.500
F 4c 0.413 0.173 0.656
F 4c 0.584 0.650 0.338
F 4c 0.174 0.079 0.929
Cs has 11 F at 2.93–3.15 Å; Zn has 6 F at 2.02–2.09 Å; Cu has 2 F at 1.82–1.83 Å.
Volume 16.04 Å³/atom. Energy +9.0 meV/atom.

S21, with 42 atoms in the cell that was calculated:
P-1; a 4.049, b 6.238, c 27.059, α 90.1, β 90.1, γ 90.0
Cs 2i 0.006 0.253 0.387
Cs 2i 0.501 0.751 0.061
Cs 2i 0.004 0.752 0.266
Zn 2i 0.506 0.753 0.378
Zn 2i 0.001 0.251 0.050
Zn 2i 0.504 0.252 0.277
Cu 1h 0.500 0.500 0.500
Cu 1f 0.500 0.000 0.500
Cu 2i 0.253 0.442 0.163
Cu 2i 0.753 0.060 0.164
F 2i 0.006 0.753 0.377
F 2i 0.495 0.998 0.673
F 2i 0.495 0.497 0.673
F 2i 0.493 0.023 0.566
F 2i 0.507 0.530 0.434
F 2i 0.501 0.250 0.050
F 2i 0.004 0.252 0.277
F 2i 0.503 0.036 0.219
F 2i 0.001 0.467 0.108
F 2i 0.504 0.467 0.219
F 2i 0.003 0.036 0.108
F 1c 0.000 0.500 0.000
F 1a 0.000 0.000 0.000
Cs has 11 F at 2.94–3.13 Å; Zn has 6 F at 2.02–2.07 Å; Cu has 2 F at 1.80–1.83 Å.
Volume 16.27 Å³/atom. Energy +9.0 meV/atom.

S22, with 56 atoms in the cell that was calculated:
P-1; a 4.057, b 12.443, c 18.599, α 99.6, β 96.1, γ 90.0
Cs 2i 0.413 0.332 0.833
Cs 2i 0.587 0.168 0.167
Cs 2i 0.313 0.037 0.653
Cs 2i 0.663 0.463 0.347
Zn 2i 0.092 0.422 0.182
Zn 2i 0.903 0.078 0.818
Zn 2i 0.168 0.209 0.332
Zn 2i 0.832 0.291 0.668
Cu 2i 0.999 0.347 0.500
Cu 2i 0.499 0.154 0.500
Cu 2i 0.999 0.250 0.000
Cu 1a 0.000 0.000 0.000
Cu 1c 0.000 0.500 0.000
F 2i 0.053 0.289 0.098
F 2i 0.945 0.211 0.902
F 2i 0.205 0.623 0.417
F 2i 0.787 0.877 0.583
F 2i 0.867 0.934 0.743
F 2i 0.667 0.209 0.331
F 2i 0.867 0.184 0.743
F 2i 0.129 0.316 0.257
F 2i 0.403 0.078 0.817
F 2i 0.593 0.422 0.183
F 2i 0.333 0.291 0.669
F 2i 0.129 0.566 0.257
F 2i 0.786 0.161 0.583
F 2i 0.204 0.339 0.416
F 2i 0.945 0.987 0.901
F 2i 0.053 0.513 0.099
Cs has 11 F at 2.93–3.13 Å; Zn has 6 F at 2.03–2.07 Å; Cu has 2 F at 1.80–1.82 Å.
Volume 16.43 Å³/atom. Energy +9.0 meV/atom.

S23, with 28 atoms in the cell that was calculated:
P-1; a 4.066, b 6.212, c 18.973, α 99.4, β 91.2, γ 90.0
Cs 2i 0.481 0.669 0.837
Cs 2i 0.464 0.082 0.662
Zn 2i 0.021 0.838 0.177
Zn 2i 0.036 0.411 0.323
Cu 2i 0.000 0.715 0.500
Cu 1c 0.000 0.500 0.000
Cu 1a 0.000 0.000 0.000
F 2i 0.013 0.573 0.096
F 2i 0.045 0.228 0.404
F 2i 0.972 0.876 0.750
F 2i 0.972 0.376 0.750
F 2i 0.479 0.162 0.822
F 2i 0.465 0.590 0.678
F 2i 0.955 0.325 0.596
F 2i 0.987 0.979 0.904
Cs has 11 F at 2.93–3.12 Å; Zn has 6 F at 2.03–2.07 Å; Cu has 2 F at 1.80 Å.
Volume 16.88 Å³/atom. Energy +9.1 meV/atom.

S24, with 56 atoms in the cell that was calculated:
P1; a 4.044, b 13.101, c 18.122, α 105.5, β 95.2, γ 97.2
Cs 0.077 0.688 0.006
Cs 0.929 0.584 0.743
Cs 0.052 0.434 0.253
Cs 0.928 0.336 0.993
Cs 0.041 0.181 0.501
Cs 0.897 0.078 0.240
Cs 0.054 0.935 0.752
Cs 0.913 0.831 0.491
Zn 0.560 0.793 0.868
Zn 0.436 0.479 0.880
Zn 0.561 0.544 0.119
Zn 0.419 0.227 0.127
Zn 0.538 0.288 0.366
Zn 0.408 0.972 0.376
Zn 0.543 0.040 0.616
Zn 0.425 0.725 0.628
Cu 0.488 0.958 0.049
Cu 0.985 0.805 0.201
Cu 0.483 0.708 0.298
Cu 0.482 0.559 0.445
Cu 0.484 0.453 0.550
Cu 0.486 0.312 0.694
Cu 0.491 0.208 0.801
Cu 0.490 0.064 0.944
F 0.938 0.480 0.881
F 0.635 0.845 0.986
F 0.059 0.792 0.867
F 0.366 0.427 0.761
F 0.649 0.708 0.134
F 0.500 0.636 0.874
F 0.361 0.564 0.621
F 0.492 0.759 0.748
F 0.921 0.228 0.128
F 0.625 0.592 0.237
F 0.061 0.544 0.118
F 0.357 0.178 0.008
F 0.612 0.449 0.375
F 0.490 0.385 0.123
F 0.367 0.318 0.871
F 0.500 0.513 0.000
F 0.908 0.974 0.376
F 0.605 0.338 0.485
F 0.037 0.286 0.365
F 0.472 0.129 0.369
F 0.608 0.201 0.623
F 0.475 0.006 0.496
F 0.342 0.065 0.118
F 0.478 0.256 0.247
F 0.926 0.727 0.629
F 0.614 0.092 0.735
F 0.041 0.039 0.615
F 0.352 0.674 0.510
F 0.624 0.954 0.875
F 0.484 0.883 0.622
F 0.322 0.913 0.256
F 0.342 0.813 0.369
Cs has 11 F at 2.91–3.17 Å; Zn has 6 F at 2.02–2.09 Å; Cu has 2 F at 1.81–1.83 Å.
Volume 16.25 Å³/atom. Energy +9.2 meV/atom.

S25, with 42 atoms in the cell that was calculated:
C2; a 18.234, b 18.782, c 4.042, α 90.0, β 101.1, γ 90.0
Cs 4c 0.339 0.088 0.565
Cs 4c 0.159 0.921 0.430
Cs 4c 0.343 0.754 0.589
Zn 4c 0.327 0.921 0.070
Zn 4c 0.675 0.254 0.940
Zn 4c 0.828 0.088 0.075
Cu 2a 0.500 0.993 0.000
Cu 2a 0.500 0.183 0.000
Cu 2b 0.500 0.650 0.500
Cu 2a 0.500 0.853 0.000
Cu 2a 0.500 0.324 0.000
Cu 2a 0.500 0.521 0.000
F 4c 0.249 0.004 0.997
F 4c 0.676 0.254 0.442
F 4c 0.589 0.327 0.865
F 4c 0.412 0.848 0.149
F 4c 0.088 0.014 0.855
F 4c 0.411 0.996 0.138
F 4c 0.326 0.921 0.569
F 4c 0.251 0.837 0.007
F 4c 0.753 0.171 0.009
F 4c 0.590 0.180 0.869
F 4c 0.417 0.657 0.163
F 4c 0.827 0.088 0.574
Cs has 11 F at 2.92–3.16 Å; Zn has 6 F at 2.02–2.09 Å; Cu has 2 F at 1.81–1.83 Å.
Volume 16.17 Å³/atom. Energy +9.3 meV/atom.

S32, with 56 atoms in the cell that was calculated:
P1; a 6.239, b 7.281, c 20.663, α 88.9, β 89.7, γ 89.9
Cs 0.236 0.518 0.068
Cs 0.737 0.481 0.430
Cs 0.741 0.980 0.305
Cs 0.244 0.029 0.191
Cs 0.233 0.557 0.564
Cs 0.736 0.479 0.933
Cs 0.726 0.985 0.807
Cs 0.229 0.049 0.679
Zn 0.488 0.506 0.252
Zn 0.989 0.504 0.250
Zn 0.735 0.270 0.117
Zn 0.236 0.733 0.386
Zn 0.485 0.520 0.744
Zn 0.976 0.522 0.746
Zn 0.733 0.302 0.608
Zn 0.236 0.780 0.873
Cu 0.483 0.019 0.497
Cu 0.987 0.019 0.497
Cu 0.237 0.235 0.387
Cu 0.745 0.772 0.114
Cu 0.476 0.014 0.999
Cu 0.987 0.001 0.998
Cu 0.252 0.298 0.863
Cu 0.732 0.801 0.608
F 0.237 0.464 0.426
F 0.725 0.545 0.074
F 0.237 0.001 0.354
F 0.770 0.002 0.150
F 0.005 0.667 0.328
F 0.510 0.342 0.176
F 0.974 0.345 0.171
F 0.472 0.668 0.329
F 0.239 0.640 0.207
F 0.741 0.368 0.294
F 0.012 0.804 0.455
F 0.482 0.171 0.066
F 0.456 0.803 0.455
F 0.925 0.213 0.040
F 0.739 0.662 0.217
F 0.236 0.347 0.285
F 0.299 0.292 0.949
F 0.733 0.572 0.570
F 0.212 0.003 0.824
F 0.732 0.033 0.642
F 0.001 0.650 0.831
F 0.496 0.369 0.665
F 0.966 0.371 0.666
F 0.459 0.645 0.829
F 0.231 0.662 0.708
F 0.730 0.375 0.785
F 0.048 0.793 0.953
F 0.512 0.232 0.540
F 0.480 0.846 0.934
F 0.959 0.231 0.541
F 0.731 0.686 0.714
F 0.228 0.350 0.775
Cs has 7 to 10 F at 2.83–3.43 Å; Zn has 5 or 6 F at 1.90–2.17 Å; Cu has 2 F at 1.81–1.87 Å.
Volume 16.76 Å³/atom. Energy +10.3 meV/atom.
By those neighbours, the Cs polyhedra share corners, edges and faces with one another and form a three-dimensional network; the Zn polyhedra share corners and edges with one another and form chains; no two Cu share an anion. All the bonds between cations and anions together form a three-dimensional network.

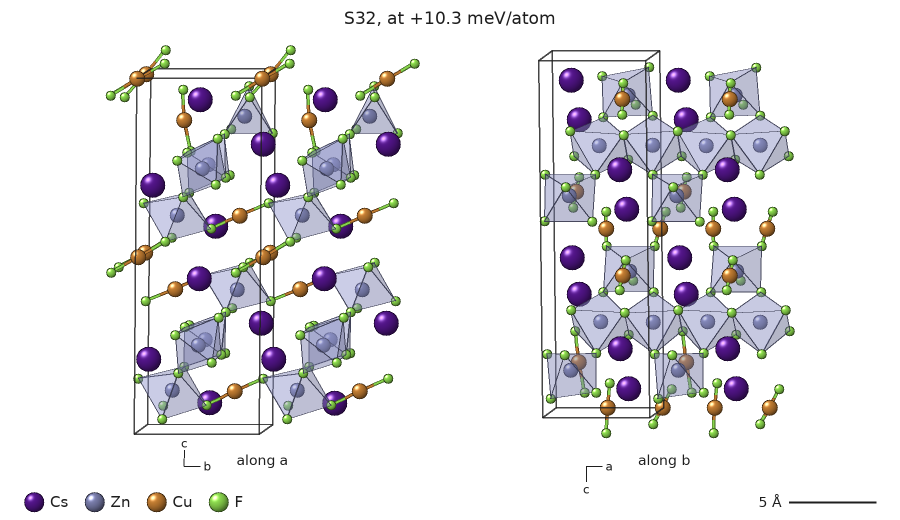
S32, at +10.3 meV/atom, seen along a (left) and along b (right), with its conventional cell outlined. Polyhedra are drawn round Zn, and the bonds of Cs are left out.

S37, with 28 atoms in the cell that was calculated:
P-1; a 6.246, b 7.195, c 10.299, α 89.0, β 87.2, γ 83.8
Cs 2i 0.275 0.530 0.638
Cs 2i 0.712 0.978 0.124
Zn 1e 0.500 0.500 0.000
Zn 1c 0.000 0.500 0.000
Zn 2i 0.796 0.270 0.726
Cu 2i 0.226 0.020 0.501
Cu 2i 0.215 0.233 0.271
F 2i 0.235 0.458 0.354
F 2i 0.382 0.818 0.419
F 2i 0.179 0.001 0.204
F 2i 0.992 0.651 0.160
F 2i 0.543 0.337 0.841
F 2i 0.238 0.640 0.917
F 2i 0.936 0.803 0.400
F 2i 0.729 0.665 0.934
Cs has 5 or 9 F at 2.80–3.17 Å; Zn has 6 F at 1.95–2.10 Å; Cu has 2 F at 1.83–1.86 Å.
Volume 16.41 Å³/atom. Energy +10.9 meV/atom.
By those neighbours, the Cs polyhedra share corners, edges and faces with one another and form sheets; the Zn polyhedra share corners and edges with one another and form chains; no two Cu share an anion. All the bonds between cations and anions together form a three-dimensional network.

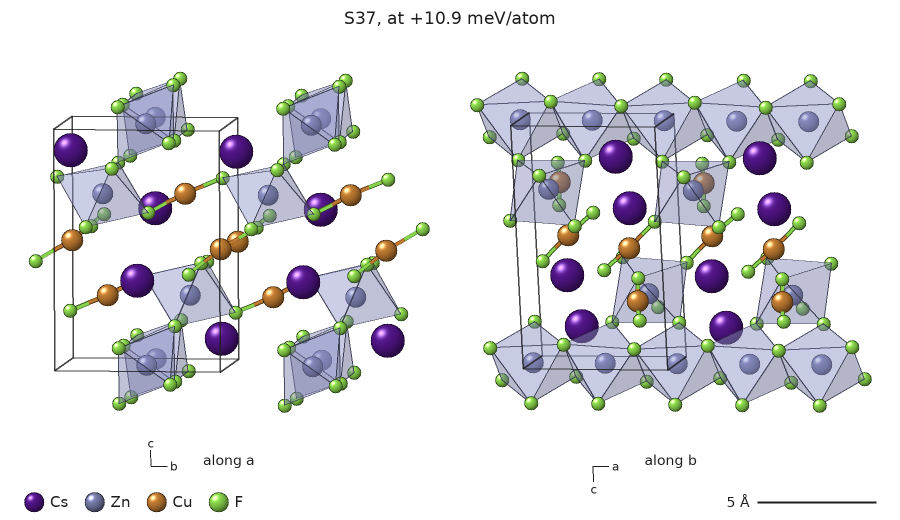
S37, at +10.9 meV/atom, seen along a (left) and along b (right), with its conventional cell outlined. Polyhedra are drawn round Zn, and the bonds of Cs are left out.

S41, with 28 atoms in the cell that was calculated:
Pm; a 7.220, b 6.592, c 10.043, α 90.0, β 92.4, γ 90.0
Cs 1b 0.025 0.500 0.341
Cs 1a 0.967 0.000 0.620
Cs 1a 0.453 0.000 0.911
Cs 1b 0.515 0.500 0.127
Zn 2c 0.985 0.751 0.985
Zn 1a 0.771 0.000 0.264
Zn 1b 0.211 0.500 0.712
Cu 2c 0.489 0.750 0.486
Cu 1b 0.708 0.500 0.705
Cu 1a 0.267 0.000 0.268
F 1b 0.937 0.500 0.632
F 2c 0.274 0.711 0.570
F 1b 0.483 0.500 0.783
F 1a 0.505 0.000 0.203
F 2c 0.147 0.273 0.829
F 2c 0.820 0.777 0.138
F 2c 0.198 0.244 0.103
F 1a 0.875 0.000 0.906
F 2c 0.707 0.782 0.405
F 1b 0.854 0.500 0.935
F 1a 0.033 0.000 0.341
Cs has 6 to 11 F at 2.85–3.38 Å (uncounted ones from 3.46); Zn has 5 or 6 F at 1.90–2.10 Å; Cu has 2 F at 1.81–1.87 Å.
Volume 17.05 Å³/atom. Energy +11.8 meV/atom.
By those neighbours, the Cs polyhedra share corners, edges and faces with one another and form a three-dimensional network; the Zn polyhedra share corners with one another and form chains; no two Cu share an anion. All the bonds between cations and anions together form a three-dimensional network.

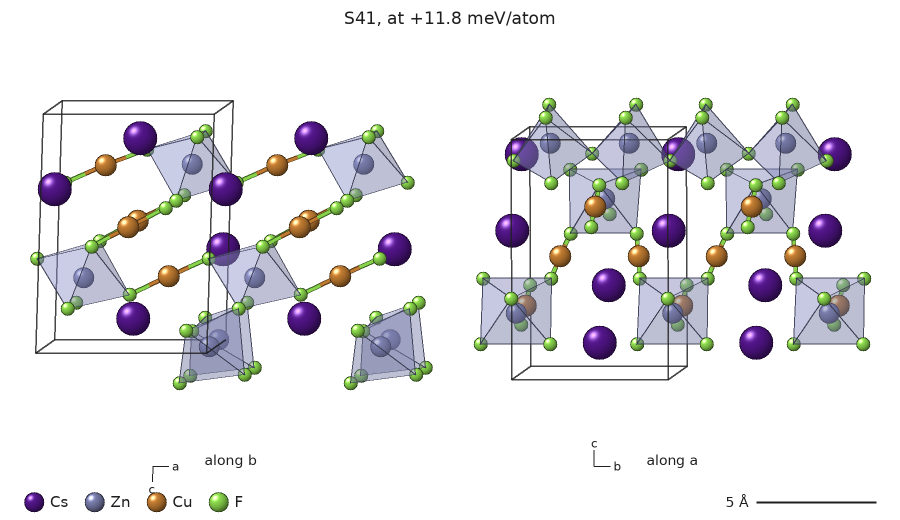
S41, at +11.8 meV/atom, seen along b (left) and along a (right), with its conventional cell outlined. Polyhedra are drawn round Zn, and the bonds of Cs are left out.

S61, with 28 atoms in the cell that was calculated:
P21; a 7.097, b 7.040, c 9.792, α 90.0, β 93.8, γ 90.0
Cs 2a 0.001 0.735 0.870
Cs 2a 0.470 0.270 0.397
Zn 2a 0.977 0.991 0.479
Zn 2a 0.766 0.234 0.761
Cu 2a 0.517 0.996 0.015
Cu 2a 0.736 0.747 0.233
F 2a 0.967 0.784 0.159
F 2a 0.312 0.952 0.111
F 2a 0.507 0.683 0.301
F 2a 0.140 0.512 0.342
F 2a 0.887 0.726 0.473
F 2a 0.213 0.914 0.394
F 2a 0.207 0.570 0.661
F 2a 0.277 0.547 0.079
Cs has 7 F at 2.78–3.20 Å; Zn has 5 or 6 F at 1.91–2.09 Å; Cu has 2 F at 1.81–1.86 Å.
Volume 17.43 Å³/atom. Energy +15.1 meV/atom.
By those neighbours, the Cs polyhedra share corners and edges with one another and form a three-dimensional network; the Zn polyhedra share corners with one another and form chains; no two Cu share an anion. All the bonds between cations and anions together form a three-dimensional network.

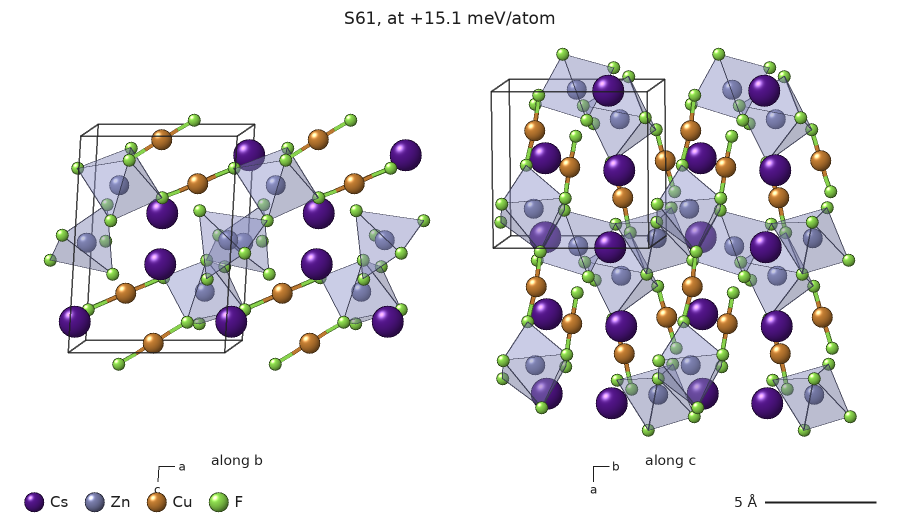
S61, at +15.1 meV/atom, seen along b (left) and along c (right), with its conventional cell outlined. Polyhedra are drawn round Zn, and the bonds of Cs are left out.

The lowest state's formation energy from the elements is -2.334 eV per atom. It lies at +62.6 meV/atom against the lowest mixture of the competing phases that were tried. At 0 K in this potential, CsZnCuF4 is unstable against decomposition into ZnF2, CsCu2F5, Cu and CsZnF3. In this potential, at 100, 200, 300, 450 and 600 K CsZnCuF4 is unstable, and would split into CsCu2F5, CsZnF3, Cu and ZnF2; at 750 and 900 K it is unstable, and would split into Cs4Zn3F10, CsCu2F5, Cu and ZnF2.
